# Growing a film: the amorphous limit and substrates: CrGaPRu3O9, polymorph F2

The nominal charges in CrGaPRu3O9 are Cr +3, Ga +3, P +3, Ru +3 and O -2.

Five copies of S1, of 120 atoms each, were melted in the learned potential at 3200 K, which is superheated and no melting point, and held there for 8 ps. Each liquid was relaxed as it stood, and also cooled from 2400 to 640 K at 55 K/ps and then relaxed.

To melt it, the crystal was expanded and heated in steps. The slowest element's mean square displacement in each step, as the median of the five, and then in each held liquid over its second half:
```
1200 K  0.12 Å²
1600 K  0.15 Å²
2000 K  0.39 Å²
2500 K  1.02 Å²
3200 K  8.24 Å²
in the liquids: 11.7 10.0 10.0 14.3 11.1 Å²
```

Energies in meV/atom at 0 K. Strongest Bragg peak (S1 has 0.96; above 0.5 not counted as a glass). Share of the nominal anions bonded to another one.
```
melt  quench   E - E(S1)  V/V(S1)  Bragg peak  paired anions
   1  at once     +251.1     1.18        0.12           0.00
   2  at once     +244.2     1.17        0.13           0.00
   3  at once     +228.6     1.19        0.15           0.00
   4  at once     +244.3     1.18        0.15           0.00
   5  at once     +277.9     1.18        0.17           0.00
   1  cooled      +123.1     1.20        0.13           0.00
   2  cooled      +136.5     1.17        0.17           0.00
   3  cooled      +133.6     1.16        0.15           0.00
   4  cooled      +118.8     1.18        0.13           0.00
   5  cooled      +144.1     1.18        0.17           0.00
at once: 5 glasses, lowest +228.6, mean +249.2, standard deviation 18.0
cooled: 5 glasses, lowest +118.8, mean +131.2, standard deviation 10.2
```

The samples are small and were cooled in picoseconds, so a real amorphous film would lie lower, and the limit is an upper bound. The standard deviation is between melts, and leaves out the error of the potential. Only lattices were compared, with nothing calculated of the interface or of reactions at it. Matches in large cells often arise by chance. The potential's own check rates its energies of these glasses as unusually uncertain.

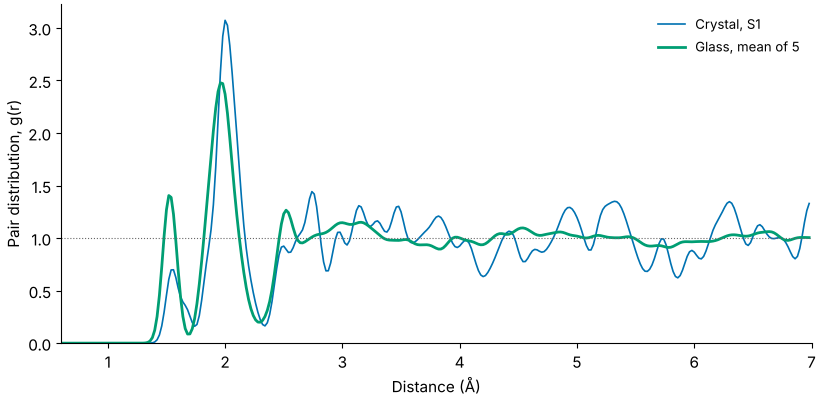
The pair distribution of all atoms in S1 and in the cooled glasses, broadened by 0.05 Å.

Each close polymorph's matches follow. Planes are indexed in the conventional cell on the first line, and a positive strain stretches the film.

```
F2: P1, a b c 8.575 8.942 9.124, angles 92.6 100.2 110.9, from DFT, at this ordering's positions with shared sites taken as one
substrate  face        film plane  cells, film:substrate  area (Å²)  film's strains (%)
LiF        (0 0 1)     (0 0 1)                       1:9       71.2  +2.08 -2.65
Cu         (1 1 1)     (1 0 0)                      1:15       82.4  +1.60 -0.54
Ge         (0 0 1)     (1 0 -1)                      1:6       95.9  +0.20 -1.01
GaAs       (0 0 1)     (1 0 -1)                      1:6       95.7  +0.12 -1.09
KTaO3      (0 0 1)     (1 0 -1)                      1:6       95.1  -0.20 -1.41
NaCl       (0 0 1)     (1 0 -1)                      1:6       92.4  -1.62 -2.81
substrates that match: 6 of 29
```

```
F1: P-1, a b c 5.761 6.977 8.782, angles 68.7 80.2 67.0, from DFT, at this ordering's positions with shared sites taken as one
substrate  face        film plane  cells, film:substrate  area (Å²)  film's strains (%)
TiO2       (1 1 0)     (1 0 0)                       1:3       57.4  +2.43 -1.84
MgF2       (1 1 0)     (1 0 0)                       1:3       59.1  +2.81 +0.67
Al2O3      (0 1 -1 2)  (0 0 1)                       2:3       72.9  +0.66 -2.10
Cu         (1 1 1)     (0 1 0)                      2:18       98.8  +0.60 -1.48
BaF2       (1 1 1)     (0 1 0)                       2:6       98.8  +0.58 -1.51
LiF        (0 0 1)     (0 1 0)                      2:12       94.9  -2.12 -2.76
substrates that match: 8 of 29, the first 6 shown
```

```
F3: C2/m, a b c 15.090 6.562 6.259, angles 90.0 91.0 90.0, from DFT, at this ordering's positions with shared sites taken as one
substrate  face        film plane  cells, film:substrate  area (Å²)  film's strains (%)
Al2O3      (1 1 -2 0)  (1 1 -1)                      1:2       71.1  +0.07 -0.19
CdTe       (0 0 1)     (2 0 -1)                      1:3       63.8  +0.72 -0.58
KBr        (0 0 1)     (2 0 1)                       1:3       64.1  -0.38 -0.87
MgF2       (0 0 1)     (2 0 -1)                      1:3       63.3  +0.34 -0.96
TiO2       (0 0 1)     (2 0 -1)                      1:3       63.0  +0.07 -1.23
Si         (1 1 1)     (2 0 -1)                      1:5       63.9  +1.44 -1.11
substrates that match: 15 of 29, the first 6 shown
```

```
S32: P-1, a b c 5.717 6.996 8.824, angles 101.8 99.7 114.0, from DFT
substrate  face        film plane  cells, film:substrate  area (Å²)  film's strains (%)
MgF2       (1 1 0)     (1 -1 0)                      1:3       59.1  +2.90 -1.21
Al2O3      (0 1 -1 2)  (0 0 1)                       2:3       72.9  +1.65 -1.86
ZnO        (0 0 0 1)   (0 0 1)                       2:8       72.3  +1.09 -2.12
InP        (1 1 0)     (0 0 1)                       2:3       73.5  +2.97 -2.33
Cu         (1 1 1)     (0 1 0)                      2:18       98.8  +1.17 -1.78
BaF2       (1 1 1)     (0 1 0)                       2:6       98.8  +1.15 -1.80
substrates that match: 8 of 29, the first 6 shown
```

```
S33: P1, a b c 7.007 8.809 10.725, angles 87.3 77.4 69.6, from DFT
substrate  face        film plane  cells, film:substrate  area (Å²)  film's strains (%)
MgF2       (1 1 0)     (0 0 1)                       1:3       59.1  +2.75 -0.61
Al2O3      (0 1 -1 2)  (0 1 0)                       1:3       72.9  +1.54 -2.08
TiO2       (1 1 0)     (0 1 1)                       1:5       95.6  +1.97 -1.10
Cu         (1 1 1)     (1 1 0)                      1:18       98.8  +2.34 -0.79
KCl        (0 0 1)     (0 0 1)                       2:6      116.5  +2.23 -1.53
BaF2       (0 0 1)     (0 0 1)                       2:6      114.1  +1.17 -2.55
substrates that match: 7 of 29, the first 6 shown
```

```
S38: P-1, a b c 7.006 9.658 10.015, angles 113.7 99.0 94.7, from DFT
substrate  face        film plane  cells, film:substrate  area (Å²)  film's strains (%)
Al2O3      (0 1 -1 2)  (0 1 -1)                      1:3       72.9  +1.29 -2.18
TiO2       (1 1 0)     (0 1 -1)                      1:4       76.5  +2.81 +1.12
substrates that match: 2 of 29
```

```
S67: P1, a b c 5.730 8.808 12.816, angles 108.0 90.1 99.7, from DFT
substrate  face        film plane  cells, film:substrate  area (Å²)  film's strains (%)
ZnO        (0 0 0 1)   (0 1 0)                       1:8       72.3  +0.84 -2.35
InP        (1 1 0)     (0 1 0)                       1:3       73.5  +2.73 -2.56
Au         (1 1 1)     (0 1 1)                      1:14      102.1  +1.27 -0.00
Cu         (1 1 1)     (0 0 1)                      2:18       98.8  +0.99 -1.64
BaF2       (1 1 1)     (0 0 1)                       2:6       98.8  +0.97 -1.66
Al2O3      (0 1 -1 2)  (0 0 1)                       2:4       97.2  -0.05 -2.23
substrates that match: 7 of 29, the first 6 shown
```

```
S34: P1, a b c 5.738 7.000 8.786, angles 70.3 80.0 66.2, from DFT
substrate  face        film plane  cells, film:substrate  area (Å²)  film's strains (%)
TiO2       (1 1 0)     (0 0 1)                       1:2       38.3  +2.94 +1.14
Al2O3      (0 1 -1 2)  (0 0 1)                       2:3       72.9  +1.30 -2.05
ZnO        (0 0 0 1)   (0 0 1)                       2:8       72.3  +0.93 -2.50
InP        (1 1 0)     (0 0 1)                       2:3       73.5  +2.62 -2.52
Cu         (1 1 1)     (0 1 0)                      2:18       98.8  +0.82 -1.29
BaF2       (1 1 1)     (0 1 0)                       2:6       98.8  +0.79 -1.31
substrates that match: 8 of 29, the first 6 shown
```

Those substrates' conventional cells, in Å, as relaxed in r²SCAN+rVV10:
```
LiF      Fm-3m     3.977 3.977 3.977
Cu       Fm-3m     3.561 3.561 3.561
Ge       Fd-3m     5.654 5.654 5.654
GaAs     F-43m     5.649 5.649 5.649
KTaO3    Pm-3m     3.982 3.982 3.982
NaCl     Fm-3m     5.551 5.551 5.551
TiO2     P4_2/mnm  4.583 4.583 2.951
MgF2     P4_2/mnm  4.595 4.595 3.030
Al2O3    R-3c      4.750 4.750 12.962
BaF2     Fm-3m     6.166 6.166 6.166
CdTe     F-43m     6.523 6.523 6.523
KBr      Fm-3m     6.537 6.537 6.537
Si       Fd-3m     5.434 5.434 5.434
ZnO      P6_3mc    3.231 3.231 5.201
InP      F-43m     5.887 5.887 5.887
KCl      Fm-3m     6.230 6.230 6.230
Au       Fm-3m     4.103 4.103 4.103
```
